# Inelastic neutron scattering: CsZnCuF4, polymorph S1

The nominal charges in CsZnCuF4 are Cs +1, Zn +2, Cu +1 and F -1.

The phonons here are calculated in the learned interatomic potential that was used for the structure search.

A neutron that creates a phonon loses that phonon's energy, so the scattering at each momentum transfer Q maps the spectrum. For one mode of angular frequency ω and eigenvector e, the strength is |Σ b·exp(−Q·U·Q/2)·(Q·e)/√m|²·(n + 1)·ħ/(2ω). Σ runs over the primitive cell's N atoms, b is the natural element's coherent scattering length in pymatgen's table, U the atom's mean square displacement, m its mass and n the mode's occupation. The dynamical matrix is taken at Q with the atoms' positions in its phases, so e already holds the phase factor through which the atoms interfere. S(Q, E) is the sum of the strengths in an energy bin, averaged over the directions of Q, and divided by N and by the bin's width. Modes under 0.1 THz are left out.

## Polymorph S1

The phonons are the learned potential's, from a supercell of 2464 atoms. In each of 40 shells of Q, 0.25 1/Å thick, 100 vectors were drawn at random. The table gives S(Q, E) in thousandths of fm² per meV and atom, averaged over ranges of Q in 1/Å. Empty rows are skipped. Below the optical modes the scattering comes from few of the vectors, and is the least sure. Warming fills the low modes, but its thermal factor also weakens every one-phonon line, so the warm spectrum can lie under the cold one at high energies.

| Energy (meV) | 20 K, Q 0 to 2 | 20 K, Q 2 to 4 | 20 K, Q 4 to 6 | 20 K, Q 6 to 8 | 20 K, Q 8 to 10 | 300 K, Q 2 to 10 |
| --- | --- | --- | --- | --- | --- | --- |
| 0.0 to 2.0 | 0.6 | 10.0 | 21.9 | 81.9 | 166.1 | 340.4 |
| 2.0 to 4.1 | 3.0 | 35.4 | 92.0 | 169.1 | 248.9 | 385.8 |
| 4.1 to 6.1 | 5.3 | 49.0 | 120.9 | 231.1 | 307.8 | 380.2 |
| 6.1 to 8.1 | 9.6 | 71.5 | 199.1 | 335.1 | 466.4 | 412.7 |
| 8.1 to 10.2 | 8.4 | 57.5 | 152.5 | 286.2 | 375.4 | 298.0 |
| 10.2 to 12.2 | 4.3 | 38.9 | 98.1 | 170.9 | 256.0 | 177.5 |
| 12.2 to 14.2 | 2.9 | 32.9 | 78.8 | 146.6 | 201.4 | 127.7 |
| 14.2 to 16.3 | 3.1 | 27.9 | 65.0 | 125.4 | 161.3 | 100.9 |
| 16.3 to 18.3 | 2.3 | 23.0 | 52.6 | 104.7 | 137.2 | 76.9 |
| 18.3 to 20.3 | 2.6 | 25.7 | 63.9 | 117.1 | 155.7 | 79.2 |
| 20.3 to 22.4 | 2.1 | 23.0 | 57.9 | 108.5 | 140.2 | 64.8 |
| 22.4 to 24.4 | 2.1 | 25.0 | 56.0 | 104.2 | 137.5 | 60.2 |
| 24.4 to 26.4 | 2.3 | 23.4 | 56.0 | 103.9 | 148.8 | 63.0 |
| 26.4 to 28.5 | 1.8 | 15.7 | 38.3 | 65.8 | 92.4 | 38.0 |
| 28.5 to 30.5 | 2.0 | 13.9 | 38.1 | 61.7 | 91.9 | 36.8 |
| 30.5 to 32.5 | 2.6 | 20.3 | 50.0 | 87.9 | 121.4 | 49.3 |
| 32.5 to 34.6 | 1.5 | 10.6 | 26.0 | 43.8 | 64.3 | 26.0 |
| 34.6 to 36.6 | 1.7 | 10.5 | 27.0 | 45.7 | 62.3 | 25.9 |
| 36.6 to 38.6 | 2.0 | 9.6 | 25.0 | 41.6 | 54.6 | 21.0 |
| 38.6 to 40.7 | 1.8 | 9.2 | 23.0 | 40.8 | 62.9 | 21.9 |
| 40.7 to 42.7 | 1.2 | 6.6 | 18.5 | 28.7 | 41.0 | 15.8 |
| 42.7 to 44.7 | 0.9 | 4.4 | 10.8 | 17.8 | 28.4 | 10.2 |
| 44.7 to 46.8 | 1.5 | 5.5 | 16.5 | 28.7 | 42.5 | 16.0 |
| 46.8 to 48.8 | 0.4 | 1.0 | 3.1 | 5.1 | 8.0 | 2.9 |
| 50.9 to 52.9 | 0.0 | 0.1 | 0.2 | 0.5 | 0.1 | 0.2 |
| 52.9 to 54.9 | 0.7 | 4.7 | 13.5 | 21.8 | 33.4 | 11.3 |
| 54.9 to 57.0 | 1.0 | 5.0 | 15.1 | 21.5 | 36.5 | 11.5 |
| 57.0 to 59.0 | 0.9 | 3.7 | 10.4 | 15.0 | 23.3 | 8.1 |
| 59.0 to 61.0 | 1.1 | 4.8 | 12.2 | 23.0 | 32.7 | 10.7 |
| 61.0 to 63.1 | 0.6 | 3.1 | 6.4 | 12.0 | 20.5 | 5.9 |
| 63.1 to 65.1 | 0.3 | 1.6 | 4.5 | 6.1 | 10.3 | 3.1 |
| 65.1 to 67.1 | 0.6 | 2.3 | 4.8 | 8.7 | 15.3 | 4.1 |
| 67.1 to 69.2 | 0.5 | 2.4 | 5.8 | 9.4 | 18.7 | 4.7 |
| 69.2 to 71.2 | 0.2 | 0.7 | 1.8 | 2.3 | 5.5 | 1.3 |
| 71.2 to 73.2 | 0.1 | 0.7 | 1.7 | 2.9 | 5.9 | 1.4 |
| 73.2 to 75.3 | 0.5 | 1.9 | 4.8 | 6.4 | 10.4 | 3.0 |
| 75.3 to 77.3 | 0.4 | 1.4 | 3.8 | 6.2 | 9.5 | 2.6 |
| 77.3 to 79.3 | 0.1 | 0.6 | 0.6 | 1.5 | 4.3 | 0.8 |

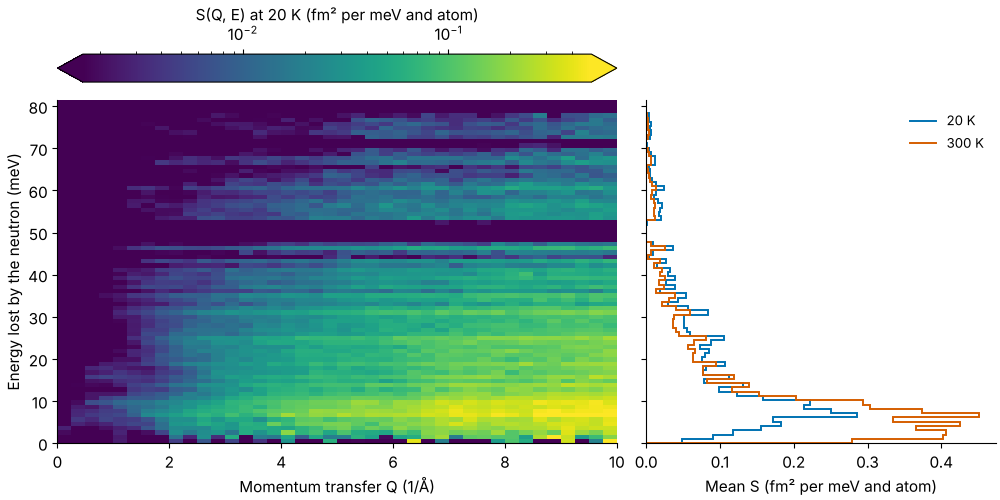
The coherent one-phonon scattering by a powder of S1 at 20 K (left, on a logarithmic scale), and its mean over Q from 2 to 10 1/Å at two temperatures (right). The speckle comes from sampling 100 vectors in each shell of Q.

These are the peaks of the mean spectrum at 20 K. A peak is a bin, 1.02 meV wide, that stands over three combined standard errors above the dip between it and any higher one. The search starts after the first bin that lies wholly above 0.1 THz, and at most the ten highest are listed.

| Energy (meV) | THz | S (fm² per meV and atom) | Standard error of S over ten batches of directions |
| --- | --- | --- | --- |
| 6.6 | 1.60 | 0.2862 | ±0.0058 |
| 13.7 | 3.32 | 0.1307 | ±0.0015 |
| 15.8 | 3.81 | 0.1119 | ±0.0016 |
| 18.8 | 4.55 | 0.1062 | ±0.0027 |
| 21.9 | 5.29 | 0.0846 | ±0.0020 |
| 24.9 | 6.02 | 0.1061 | ±0.0015 |
| 31.0 | 7.50 | 0.0834 | ±0.0018 |
| 35.1 | 8.48 | 0.0545 | ±0.0016 |
| 37.1 | 8.98 | 0.0389 | ±0.0013 |
| 39.2 | 9.47 | 0.0384 | ±0.0007 |

## Limits

As a test, six supercells were drawn from the harmonic phonons' own distribution of displacements, with zero-point motion. This is the rms force that the harmonic constants miss in them, as a share of the whole, at the first of 100, 300 and 600 K where it passes 40%. The test's supercell is smaller than the phonons', and has harmonic constants of its own. A large share need not shift an element's mean frequency much.

| T (K) | All atoms of S1 | F | Cu | Zn | Cs |
| --- | --- | --- | --- | --- | --- |
| 300 | 34% | 35% | 30% | 35% | 43% |
| 600 | 50% | 52% | 45% | 46% | 62% |

The bars cover the sampling alone. Incoherent scattering, absorption, scattering by several phonons and the modes' widths are left out, as is which Q and E an instrument can reach. In S1 50% of the rms force at 600 K isn't harmonic, so its values at that temperature and above are rough. For Cs in S1 43% of the rms force isn't harmonic at 300 K, so that element's motion is rough from there. No separate long-range electric term is added to the phonons, so the splitting of longitudinal from transverse optical modes is missing at Γ and rough near it.
